# The Hubbard U and Hund's J: CrGaS3O12, polymorph F1

The nominal charges in CrGaS3O12 are Cr +3, Ga +3, S +6 and O -2.

Semilocal functionals spread the electrons of a partly filled d or f shell too far, because each electron partly repels itself. DFT+U adds a penalty on fractional occupations of that shell, and its strength U has to come from somewhere. Here it is calculated in two ways, in VASP 6.6.1 with r²SCAN.

The structure is state F1-1 of polymorph F1. These are its lattice vectors in Å, and its atoms with their fractional coordinates:

```
  -8.0516    0.0000    0.0000
   4.0258   -6.9729    0.0000
   4.0258    2.3243    7.3156
1 O 0.8149 0.0159 0.4246
2 O 0.4087 0.7990 0.4246
3 O 0.6256 0.6097 0.4246
4 O 0.7088 0.1696 0.1992
5 O 0.6600 0.4904 0.1992
6 O 0.0296 0.5392 0.1992
7 O 0.6131 0.7444 0.7333
8 O 0.9889 0.8687 0.7333
9 O 0.8647 0.1203 0.7333
10 O 0.6853 0.5264 0.8928
11 O 0.7338 0.2074 0.8928
12 O 0.3664 0.1590 0.8928
13 O 0.3869 0.2556 0.2667
14 O 0.0111 0.1313 0.2667
15 O 0.1353 0.8797 0.2667
16 O 0.2662 0.7926 0.1072
17 O 0.6336 0.8410 0.1072
18 O 0.3147 0.4736 0.1072
19 O 0.5913 0.2010 0.5754
20 O 0.3744 0.3903 0.5754
21 O 0.1851 0.9841 0.5754
22 O 0.2912 0.8304 0.8008
23 O 0.3400 0.5096 0.8008
24 O 0.9704 0.4608 0.8008
25 S 0.2094 0.9609 0.7512
26 S 0.7903 0.2484 0.7512
27 S 0.5028 0.5418 0.7512
28 S 0.2097 0.7516 0.2488
29 S 0.4972 0.4582 0.2488
30 S 0.7906 0.0391 0.2488
31 Cr 0.3041 0.6521 0.9562
32 Cr 0.6959 0.3479 0.0438
33 Ga 0.2869 0.1435 0.4304
34 Ga 0.7131 0.8565 0.5696
```

## The U that matches a hybrid functional

A hybrid functional removes part of the same self-interaction error as a U does, with no parameter for each element. So one way to fix U is to ask at which value r²SCAN+U leaves the same moment on the open shell as HSE06 does. That moment measures how far the shell's electrons are shared with its neighbours. All these runs have the cell of 34 atoms, a 2×2×2 k-mesh and a cutoff of 500 eV, so that they can be compared directly. The U has Dudarev's form, in which it stands for U − J. Every run starts from the orbitals at U = 4 eV, directly or through its neighbours in U, and is restarted if it doesn't settle, sometimes from free atoms. The inputs shown are excerpts, and the cycles shown are the last start's last. HSE06 has PRECFOCK = Fast. In the tables of moments, ion 31 is Cr, ion 32 is Cr.

### r²SCAN+U at U = 0 eV

```
DAV:   9    -0.305411921813E+03   -0.63368E-04   -0.10209E-04  2225   0.103E-01    0.331E-02
DAV:  10    -0.305411954506E+03   -0.32693E-04   -0.31173E-05  1912   0.667E-02
   1 F= -.30541195E+03 E0= -.30541195E+03  d E =-.243622E-14  mag=     6.0000

 magnetization (x)
# of ion       s       p       d       f       tot
   31        0.008   0.013   2.648   0.000   2.670
   32        0.008   0.013   2.648   0.000   2.670
```

| Spin | Highest filled level (eV) | Lowest empty level (eV) |
| --- | --- | --- |
| 1 | 2.5747 | 5.8581 |
| 2 | 1.5238 | 6.3725 |

The gap is 5.8581 − (2.5747) = 3.2834 eV.

### r²SCAN+U at U = 2 eV

```
DAV:   9    -0.303592139497E+03   -0.14849E-03   -0.87707E-05  2225   0.833E-02    0.266E-02
DAV:  10    -0.303592129095E+03    0.10402E-04   -0.19220E-05  1913   0.764E-02
   1 F= -.30359213E+03 E0= -.30359213E+03  d E =-.161640E-20  mag=     6.0000

 magnetization (x)
# of ion       s       p       d       f       tot
   31        0.009   0.013   2.685   0.000   2.707
   32        0.009   0.013   2.685   0.000   2.707
```

| Spin | Highest filled level (eV) | Lowest empty level (eV) |
| --- | --- | --- |
| 1 | 1.9976 | 6.1315 |
| 2 | 1.5419 | 6.8740 |

The gap is 6.1315 − (1.9976) = 4.1339 eV.

### r²SCAN+U at U = 4 eV

```
ENCUT = 500
LASPH = True
LMAXMIX = 6
EDIFF = 3.4e-05
ISMEAR = 0
SIGMA = 0.03
ISPIN = 2
LDAU = True
LDAUTYPE = 2
LDAUL = -1 -1 2 -1
LDAUU = 0 0 4 0
LDAUJ = 0 0 0 0
METAGGA = R2SCAN
ISTART = 0
ICHARG = 2
```

```
DAV:  19    -0.301897952344E+03   -0.59549E-04   -0.30691E-05  2001   0.962E-02    0.397E-02
DAV:  20    -0.301897933810E+03    0.18534E-04   -0.25315E-05  2040   0.558E-02
   1 F= -.30189793E+03 E0= -.30189793E+03  d E =-.764457E-26  mag=     6.0001

 magnetization (x)
# of ion       s       p       d       f       tot
   31        0.009   0.013   2.715   0.000   2.737
   32        0.009   0.013   2.715   0.000   2.737
```

| Spin | Highest filled level (eV) | Lowest empty level (eV) |
| --- | --- | --- |
| 1 | 1.6618 | 6.4405 |
| 2 | 1.5567 | 7.3247 |

The gap is 6.4405 − (1.6618) = 4.7787 eV.

### r²SCAN+U at U = 6 eV

```
DAV:   8    -0.300321880725E+03   -0.59411E-05   -0.49559E-04  3667   0.176E-01    0.428E-02
DAV:   9    -0.300321856705E+03    0.24020E-04   -0.14259E-04  2640   0.104E-01
   1 F= -.30032186E+03 E0= -.30032186E+03  d E =-.725535E-14  mag=     6.0000

 magnetization (x)
# of ion       s       p       d       f       tot
   31        0.009   0.014   2.738   0.000   2.761
   32        0.009   0.014   2.738   0.000   2.761
```

| Spin | Highest filled level (eV) | Lowest empty level (eV) |
| --- | --- | --- |
| 1 | 1.6101 | 6.7872 |
| 2 | 1.5764 | 7.6711 |

The gap is 6.7872 − (1.6101) = 5.1771 eV.

### r²SCAN+U at U = 8 eV

```
DAV:   8    -0.298858054824E+03   -0.11527E-03   -0.40935E-04  3506   0.174E-01    0.491E-02
DAV:   9    -0.298858021460E+03    0.33364E-04   -0.13239E-04  2512   0.927E-02
   1 F= -.29885802E+03 E0= -.29885802E+03  d E =-.133927E-20  mag=     6.0000

 magnetization (x)
# of ion       s       p       d       f       tot
   31        0.009   0.014   2.757   0.000   2.780
   32        0.009   0.014   2.757   0.000   2.780
```

| Spin | Highest filled level (eV) | Lowest empty level (eV) |
| --- | --- | --- |
| 1 | 1.6151 | 7.1658 |
| 2 | 1.5961 | 7.8916 |

The gap is 7.1658 − (1.6151) = 5.5507 eV.

### r²SCAN+U at U = 10 eV

```
DAV:   9    -0.297499958046E+03    0.41327E-04   -0.99487E-05  2274   0.922E-02    0.259E-02
DAV:  10    -0.297499987917E+03   -0.29871E-04   -0.10377E-04  2349   0.828E-02
   1 F= -.29749999E+03 E0= -.29749999E+03  d E =-.359543E-37  mag=     6.0000

 magnetization (x)
# of ion       s       p       d       f       tot
   31        0.009   0.014   2.773   0.000   2.796
   32        0.009   0.014   2.773   0.000   2.796
```

| Spin | Highest filled level (eV) | Lowest empty level (eV) |
| --- | --- | --- |
| 1 | 1.6229 | 7.5532 |
| 2 | 1.6126 | 7.9065 |

The gap is 7.5532 − (1.6229) = 5.9303 eV.

### HSE06

```
ENCUT = 500
LASPH = True
LMAXMIX = 6
EDIFF = 0.000136
ISMEAR = 0
SIGMA = 0.03
ISPIN = 2
GGA = PE
LHFCALC = True
HFSCREEN = 0.20787
PRECFOCK = Fast
ISTART = 1
ICHARG = 0
```

```
DAV:   4    -0.290774842436E+03    0.26147E-04   -0.33441E-05  1680   0.635E-02    0.266E-02
DAV:   5    -0.290774832302E+03    0.10134E-04   -0.41613E-05  1680   0.543E-02
   1 F= -.29077483E+03 E0= -.29077483E+03  d E =-.105630E-21  mag=     6.0000

 magnetization (x)
# of ion       s       p       d       f       tot
   31        0.007   0.013   2.689   0.000   2.710
   32        0.007   0.013   2.689   0.000   2.710
```

| Spin | Highest filled level (eV) | Lowest empty level (eV) |
| --- | --- | --- |
| 1 | 1.2123 | 6.4414 |
| 2 | 0.6724 | 7.1117 |

The gap is 6.4414 − (1.2123) = 5.2291 eV.

### Matching

The gap matches HSE06's at U = 6 + 2 × (5.2291 − 5.1771) / (5.5507 − 5.1771) = 6.28 eV. Between those runs, 0.1 eV of gap is worth 0.54 eV of U.

Cr's mean moment is 2.6890 μB in HSE06, and 2.6850 and 2.7150 at U = 2 and 4 eV. So U = 2 + 2 × (2.6890 − 2.6850) / (2.7150 − 2.6850) = 2.27 eV. Atom by atom the same working gives 2.27, 2.27, and those that match have a standard deviation of 0.00 eV. The moment changes by 0.0150 μB per eV there, so its last printed digit is worth 0.07 eV. In quadrature these give ± 0.07 eV, which is numerical only.

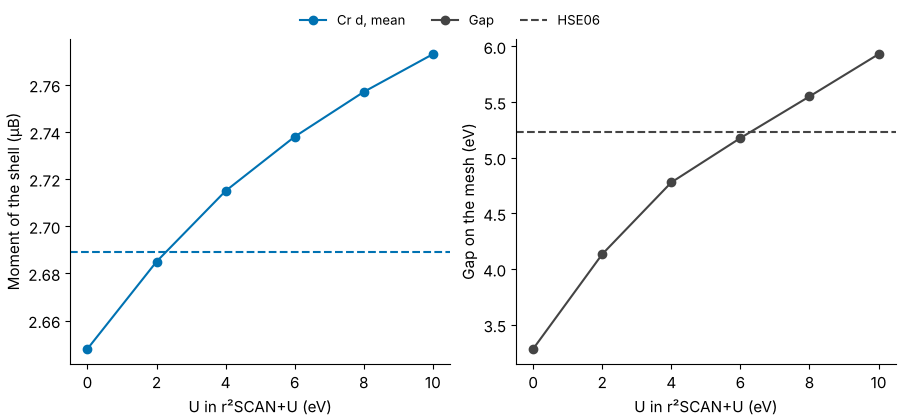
The open shell's moment (left) and the gap (right) in r²SCAN+U against U. The dashed lines are HSE06's values on the same cell and k-mesh.

## Linear response

The exact energy is straight between whole numbers of electrons, and a semilocal functional's is curved. DFT+U assumes that the same should hold for one shell. Linear response measures that curvature. The levels of one atom's shell are lowered by a small amount α, and the shell's electrons N are counted. With the density held the answer is χ₀ = dN/dα, which comes from the orbitals mixing anew, and in a metal also from their refilling. Once the density is self-consistent it is χ, which the electrons' repulsion has made smaller. Then U = 1/χ − 1/χ₀. In VASP the shift is LDAUTYPE = 3, whose LDAUU and LDAUJ lower the two spins' levels. It can't be joined with a U, so the state that answers is plain r²SCAN's. A meta-GGA's potential depends on the kinetic-energy density too, so that is held along with the density. The occupation matrices are held with them, which is why the bare count is read from the table of charges. Only the shifted atom's own answer is inverted, and not the matrix over all sites.

### Cr (atom 31), in a cell of 34 atoms

The cell is the primitive one, which puts the shifted atom's nearest image 8.05 Å away, and the k-mesh is 3×3×2. The shifted atom is made a species of its own, so these outputs number the ions anew, with it as ion 1. Of the other Cr, ion 34 lies 4.69 Å from it.

The main lines of the ground state's input and its cycles, both from its last start if it needed several, the shell's occupation matrix for each spin, and the charges and moments:

```
ENCUT = 500
LASPH = True
LMAXMIX = 6
EDIFF = 6.800000000000001e-07
ISMEAR = 0
SIGMA = 0.03
ISPIN = 2
METAGGA = R2SCAN
LDAU = True
LDAUTYPE = 3
LDAUL = 2 -1 -1 -1 2
LDAUU = 0 0 0 0 0
LDAUJ = 0 0 0 0 0
ISTART = 0
ICHARG = 2
```

```
       N       E                     dE             d eps       ncg     rms          rms(c)
DAV:   1     0.407366435443E+04    0.40737E+04   -0.10768E+05  5232   0.173E+03
DAV:   2     0.292468799071E+03   -0.37812E+04   -0.35972E+04  6168   0.830E+02
DAV:   3    -0.367093437510E+03   -0.65956E+03   -0.63383E+03  8448   0.364E+02
DAV:   4    -0.417497081454E+03   -0.50404E+02   -0.49427E+02  9264   0.141E+02
DAV:   5    -0.419857627398E+03   -0.23605E+01   -0.22149E+01  9072   0.269E+01
DAV:   6    -0.420136464754E+03   -0.27884E+00   -0.26282E+00  9576   0.726E+00    0.490E+01
DAV:   7    -0.310578511276E+03    0.10956E+03   -0.93236E+01  8848   0.615E+01    0.276E+01
DAV:   8    -0.305313359864E+03    0.52652E+01   -0.20369E+01  9168   0.263E+01    0.181E+01
DAV:   9    -0.304688313573E+03    0.62505E+00   -0.83504E+00  9232   0.153E+01    0.108E+01
DAV:  10    -0.305320579851E+03   -0.63227E+00   -0.14967E+00  8760   0.119E+01    0.386E+00
DAV:  11    -0.305409787690E+03   -0.89208E-01   -0.19035E-01  8552   0.295E+00    0.140E+00
DAV:  12    -0.305409391930E+03    0.39576E-03   -0.10863E-01  9040   0.369E+00    0.781E-01
DAV:  13    -0.305410327701E+03   -0.93577E-03   -0.15115E-02  8856   0.838E-01    0.514E-01
DAV:  14    -0.305411479593E+03   -0.11519E-02   -0.30450E-03  9256   0.319E-01    0.410E-01
DAV:  15    -0.305411685123E+03   -0.20553E-03   -0.10880E-03  9288   0.179E-01    0.218E-01
DAV:  16    -0.305411654452E+03    0.30671E-04   -0.57013E-04  8952   0.165E-01    0.164E-01
DAV:  17    -0.305411377629E+03    0.27682E-03   -0.20927E-04  9120   0.890E-02    0.320E-02
DAV:  18    -0.305411458998E+03   -0.81369E-04   -0.81487E-05  8688   0.554E-02    0.595E-02
DAV:  19    -0.305411354861E+03    0.10414E-03   -0.24009E-05  8640   0.176E-02    0.915E-03
DAV:  20    -0.305411379957E+03   -0.25096E-04   -0.76828E-06  7352   0.180E-02    0.312E-02
DAV:  21    -0.305411354757E+03    0.25200E-04   -0.11043E-06  4728   0.811E-03    0.672E-03
DAV:  22    -0.305411371225E+03   -0.16468E-04   -0.43782E-07  4248   0.779E-03    0.250E-02
DAV:  23    -0.305411333703E+03    0.37522E-04   -0.30530E-07  4272   0.613E-03    0.803E-03
DAV:  24    -0.305411333425E+03    0.27780E-06   -0.18110E-07  4056   0.618E-03
   1 F= -.30541133E+03 E0= -.30541133E+03  d E =-.115489E-20  mag=     6.0000
```

```
spin component  1
  0.6578  0.1873  0.0000  0.2767  0.0000
  0.1873  0.4252 -0.0000 -0.0000  0.2767
  0.0000 -0.0000  0.8984  0.0000 -0.0000
  0.2767 -0.0000  0.0000  0.4252 -0.1873
  0.0000  0.2767 -0.0000 -0.1873  0.6578
spin component  2
  0.0731 -0.0340 -0.0000 -0.0374 -0.0000
 -0.0340  0.1071  0.0000 -0.0000 -0.0374
 -0.0000  0.0000  0.0441 -0.0000 -0.0000
 -0.0374 -0.0000 -0.0000  0.1071  0.0340
 -0.0000 -0.0374 -0.0000  0.0340  0.0731
```

```
 total charge
# of ion       s       p       d       f       tot
    1        2.077   6.122   3.444   0.027  11.670
   34        2.077   6.122   3.444   0.027  11.670

 magnetization (x)
# of ion       s       p       d       f       tot
    1        0.008   0.013   2.648   0.000   2.670
   34        0.008   0.013   2.648   0.000   2.670
```

The two traces add to 3.0644 + 0.4045 = 3.4689 d electrons. The table of charges is a slightly different projection, and has 3.444. A run with the density held has this input, and a self-consistent one ICHARG = 1 in place of 11:

```
ENCUT = 500
LASPH = True
LMAXMIX = 6
EDIFF = 6.800000000000001e-07
ISMEAR = 0
SIGMA = 0.03
ISPIN = 2
METAGGA = R2SCAN
LDAU = True
LDAUTYPE = 3
LDAUL = 2 -1 -1 -1 2
LDAUU = 0.4 0.0 0.0 0.0 0.0
LDAUJ = 0.4 0.0 0.0 0.0 0.0
ISTART = 1
ICHARG = 11
```

With the density held, and LDAUU = 0 and LDAUJ = 0, which should give back the ground state:

```
DAV:   5    -0.305411334864E+03   -0.77125E-08   -0.75649E-08  3968   0.300E-03
DAV:   6    -0.305411334871E+03   -0.66575E-08   -0.67946E-08  3968   0.348E-03
   1 F= -.30541133E+03 E0= -.30541133E+03  d E =-.135641E-17  mag=     6.0000

 total charge
# of ion       s       p       d       f       tot
    1        2.077   6.122   3.444   0.027  11.670
   34        2.077   6.122   3.444   0.027  11.670

 magnetization (x)
# of ion       s       p       d       f       tot
    1        0.008   0.013   2.648   0.000   2.670
   34        0.008   0.013   2.648   0.000   2.670
```

With the density held, and LDAUU = 0.4 and LDAUJ = 0.4:

```
DAV:   5    -0.306812392382E+03   -0.65524E-07   -0.65374E-07  4128   0.848E-03
DAV:   6    -0.306812392418E+03   -0.36220E-07   -0.36118E-07  3864   0.599E-03
   1 F= -.30681239E+03 E0= -.30681239E+03  d E =-.320729E-20  mag=     6.0000

 total charge
# of ion       s       p       d       f       tot
    1        2.077   6.122   3.512   0.027  11.738
   34        2.077   6.122   3.444   0.027  11.670

 magnetization (x)
# of ion       s       p       d       f       tot
    1        0.008   0.013   2.656   0.000   2.678
   34        0.008   0.013   2.648   0.000   2.670
```

With the density held, and LDAUU = -0.4 and LDAUJ = -0.4:

```
DAV:   5    -0.304036376795E+03   -0.67070E-07   -0.67065E-07  4160   0.872E-03
DAV:   6    -0.304036376833E+03   -0.37056E-07   -0.37084E-07  3896   0.598E-03
   1 F= -.30403638E+03 E0= -.30403638E+03  d E =-.520456E-32  mag=     6.0000

 total charge
# of ion       s       p       d       f       tot
    1        2.077   6.122   3.382   0.027  11.608
   34        2.077   6.122   3.444   0.027  11.671

 magnetization (x)
# of ion       s       p       d       f       tot
    1        0.008   0.013   2.639   0.000   2.661
   34        0.008   0.013   2.648   0.000   2.670
```

Self-consistent, with LDAUU = 0.4 and LDAUJ = 0.4:

```
DAV:  10    -0.306804080367E+03    0.47931E-05   -0.11501E-05  7608   0.256E-02    0.719E-03
DAV:  11    -0.306804080383E+03   -0.15505E-07   -0.12840E-06  4360   0.152E-02
   1 F= -.30680408E+03 E0= -.30680408E+03  d E =-.146620E-16  mag=     6.0000

spin component  1
  0.6604  0.1867  0.0000  0.2745  0.0000
  0.1867  0.4294 -0.0000 -0.0000  0.2745
  0.0000 -0.0000  0.8995  0.0000 -0.0000
  0.2745 -0.0000  0.0000  0.4294 -0.1867
  0.0000  0.2745 -0.0000 -0.1867  0.6604
spin component  2
  0.0752 -0.0350 -0.0000 -0.0381 -0.0000
 -0.0350  0.1099  0.0000  0.0000 -0.0381
 -0.0000  0.0000  0.0457 -0.0000 -0.0000
 -0.0381  0.0000 -0.0000  0.1099  0.0350
 -0.0000 -0.0381 -0.0000  0.0350  0.0752
```

The traces are 3.0791 + 0.4159 = 3.4950.

Self-consistent, with LDAUU = -0.4 and LDAUJ = -0.4:

```
DAV:  14    -0.304028818010E+03   -0.41245E-05   -0.14817E-07  3904   0.510E-03    0.759E-04
DAV:  15    -0.304028817652E+03    0.35724E-06   -0.94713E-08  3936   0.388E-03
   1 F= -.30402882E+03 E0= -.30402882E+03  d E =-.195302E-37  mag=     6.0000

spin component  1
  0.6551  0.1878  0.0000  0.2789  0.0000
  0.1878  0.4211 -0.0000  0.0000  0.2789
  0.0000 -0.0000  0.8974  0.0000 -0.0000
  0.2789  0.0000  0.0000  0.4211 -0.1878
  0.0000  0.2789 -0.0000 -0.1878  0.6551
spin component  2
  0.0711 -0.0331 -0.0000 -0.0368 -0.0000
 -0.0331  0.1044  0.0000 -0.0000 -0.0368
 -0.0000  0.0000  0.0427 -0.0000 -0.0000
 -0.0368 -0.0000 -0.0000  0.1044  0.0331
 -0.0000 -0.0368 -0.0000  0.0331  0.0711
```

The traces are 3.0498 + 0.3937 = 3.4435.

With the density held, and LDAUU = 0.2 and LDAUJ = 0.2:

```
DAV:   5    -0.306108461190E+03   -0.92510E-07   -0.92631E-07  3968   0.113E-02
DAV:   6    -0.306108461249E+03   -0.59215E-07   -0.59244E-07  3880   0.737E-03
   1 F= -.30610846E+03 E0= -.30610846E+03  d E =-.111478E-12  mag=     6.0000

 total charge
# of ion       s       p       d       f       tot
    1        2.077   6.122   3.477   0.027  11.704
   34        2.077   6.122   3.444   0.027  11.670

 magnetization (x)
# of ion       s       p       d       f       tot
    1        0.008   0.013   2.652   0.000   2.674
   34        0.008   0.013   2.648   0.000   2.670
```

With the density held, and LDAUU = -0.2 and LDAUJ = -0.2:

```
DAV:   5    -0.304720727559E+03   -0.89825E-07   -0.89630E-07  3968   0.105E-02
DAV:   6    -0.304720727617E+03   -0.57673E-07   -0.57982E-07  3840   0.735E-03
   1 F= -.30472073E+03 E0= -.30472073E+03  d E =-.316520E-64  mag=     6.0000

 total charge
# of ion       s       p       d       f       tot
    1        2.077   6.122   3.413   0.027  11.639
   34        2.077   6.122   3.444   0.027  11.671

 magnetization (x)
# of ion       s       p       d       f       tot
    1        0.008   0.013   2.644   0.000   2.665
   34        0.008   0.013   2.648   0.000   2.670
```

Self-consistent, with LDAUU = 0.2 and LDAUJ = 0.2:

```
DAV:  16    -0.306106415063E+03   -0.95630E-06   -0.78514E-08  3856   0.336E-03    0.447E-04
DAV:  17    -0.306106414665E+03    0.39742E-06   -0.60712E-08  3872   0.319E-03
   1 F= -.30610641E+03 E0= -.30610641E+03  d E =-.134264E-39  mag=     6.0000

spin component  1
  0.6591  0.1870  0.0000  0.2756  0.0000
  0.1870  0.4273 -0.0000 -0.0000  0.2756
  0.0000 -0.0000  0.8989  0.0000 -0.0000
  0.2756 -0.0000  0.0000  0.4273 -0.1870
  0.0000  0.2756 -0.0000 -0.1870  0.6591
spin component  2
  0.0742 -0.0345 -0.0000 -0.0378 -0.0000
 -0.0345  0.1085  0.0000 -0.0000 -0.0378
 -0.0000  0.0000  0.0449 -0.0000 -0.0000
 -0.0378 -0.0000 -0.0000  0.1085  0.0345
 -0.0000 -0.0378 -0.0000  0.0345  0.0742
```

The traces are 3.0717 + 0.4103 = 3.4820.

Self-consistent, with LDAUU = -0.2 and LDAUJ = -0.2:

```
DAV:  13    -0.304718794317E+03    0.77230E-06   -0.16734E-07  3896   0.523E-03    0.556E-04
DAV:  14    -0.304718794484E+03   -0.16685E-06   -0.11882E-07  3824   0.455E-03
   1 F= -.30471879E+03 E0= -.30471879E+03  d E =-.428198E-33  mag=     6.0000

spin component  1
  0.6565  0.1875  0.0000  0.2778  0.0000
  0.1875  0.4232 -0.0000 -0.0000  0.2778
  0.0000 -0.0000  0.8979  0.0000 -0.0000
  0.2778 -0.0000  0.0000  0.4232 -0.1875
  0.0000  0.2778 -0.0000 -0.1875  0.6565
spin component  2
  0.0721 -0.0335 -0.0000 -0.0371 -0.0000
 -0.0335  0.1057  0.0000 -0.0000 -0.0371
 -0.0000  0.0000  0.0434 -0.0000 -0.0000
 -0.0371 -0.0000 -0.0000  0.1057  0.0335
 -0.0000 -0.0371 -0.0000  0.0335  0.0721
```

The traces are 3.0573 + 0.3990 = 3.4563.

With the density held, and LDAUU = 0.4 and LDAUJ = -0.4:

```
DAV:   5    -0.306488262556E+03   -0.65396E-07   -0.65286E-07  4160   0.861E-03
DAV:   6    -0.306488262592E+03   -0.36434E-07   -0.36265E-07  3920   0.596E-03
   1 F= -.30648826E+03 E0= -.30648826E+03  d E =-.320729E-20  mag=     6.0000

 total charge
# of ion       s       p       d       f       tot
    1        2.077   6.122   3.455   0.027  11.681
   34        2.077   6.122   3.444   0.027  11.670

 magnetization (x)
# of ion       s       p       d       f       tot
    1        0.008   0.013   2.712   0.000   2.734
   34        0.008   0.013   2.648   0.000   2.669
```

With the density held, and LDAUU = -0.4 and LDAUJ = 0.4:

```
DAV:   5    -0.304360506622E+03   -0.67652E-07   -0.67155E-07  4128   0.860E-03
DAV:   6    -0.304360506658E+03   -0.36729E-07   -0.36938E-07  3840   0.600E-03
   1 F= -.30436051E+03 E0= -.30436051E+03  d E =-.520456E-32  mag=     6.0000

 total charge
# of ion       s       p       d       f       tot
    1        2.077   6.122   3.439   0.027  11.665
   34        2.077   6.122   3.444   0.027  11.671

 magnetization (x)
# of ion       s       p       d       f       tot
    1        0.008   0.013   2.582   0.000   2.604
   34        0.008   0.013   2.648   0.000   2.670
```

Self-consistent, with LDAUU = 0.4 and LDAUJ = -0.4:

```
DAV:  12    -0.306491099585E+03    0.76075E-06   -0.12717E-07  3936   0.431E-03    0.500E-04
DAV:  13    -0.306491099688E+03   -0.10307E-06   -0.98768E-08  3920   0.415E-03
   1 F= -.30649110E+03 E0= -.30649110E+03  d E =-.197591E-82  mag=     6.0000

spin component  1
  0.6653  0.1848  0.0000  0.2704  0.0000
  0.1848  0.4375 -0.0000 -0.0000  0.2704
  0.0000 -0.0000  0.9011  0.0000 -0.0000
  0.2704 -0.0000  0.0000  0.4375 -0.1848
  0.0000  0.2704 -0.0000 -0.1848  0.6653
spin component  2
  0.0665 -0.0307 -0.0000 -0.0350 -0.0000
 -0.0307  0.0978  0.0000 -0.0000 -0.0350
 -0.0000  0.0000  0.0394 -0.0000 -0.0000
 -0.0350 -0.0000 -0.0000  0.0978  0.0307
 -0.0000 -0.0350 -0.0000  0.0307  0.0665
```

The traces are 3.1067 + 0.3680 = 3.4747.

Self-consistent, with LDAUU = -0.4 and LDAUJ = 0.4:

```
DAV:  12    -0.304363706795E+03   -0.72789E-06   -0.16274E-07  3928   0.453E-03    0.506E-04
DAV:  13    -0.304363706716E+03    0.79268E-07   -0.12106E-07  3920   0.485E-03
   1 F= -.30436371E+03 E0= -.30436371E+03  d E =-.111747E-15  mag=     6.0000

spin component  1
  0.6502  0.1896  0.0000  0.2824  0.0000
  0.1896  0.4134 -0.0000 -0.0000  0.2824
  0.0000 -0.0000  0.8953  0.0000 -0.0000
  0.2824 -0.0000  0.0000  0.4134 -0.1896
  0.0000  0.2824 -0.0000 -0.1896  0.6502
spin component  2
  0.0805 -0.0376 -0.0000 -0.0399 -0.0000
 -0.0376  0.1172  0.0000  0.0000 -0.0399
 -0.0000  0.0000  0.0495 -0.0000 -0.0000
 -0.0399  0.0000 -0.0000  0.1172  0.0376
 -0.0000 -0.0399 -0.0000  0.0376  0.0805
```

The traces are 3.0225 + 0.4449 = 3.4674.

For shifts of ±0.4 eV, χ₀ = (3.512 − 3.382) / 0.8 = 0.16250 and χ = (3.4950 − 3.4435) / 0.8 = 0.06438 electrons per eV. So U = 1/χ − 1/χ₀ = 15.53 − 6.15 = 9.38 eV, which the rounding of the printed numbers leaves uncertain by 0.04.

The energy falls by Nα + χα²/2, so the last cycles' energies give the same quantities by another road: χ₀ = (2 × (-305.4113349) − (-306.8123924) − (-304.0363768)) / 0.4² = 0.16312, and χ = (2 × (-305.4113334) − (-306.8040804) − (-304.0288177)) / 0.4² = 0.06394. From these U = 9.51 eV.

For shifts of ±0.2 eV, χ₀ = (3.477 − 3.413) / 0.4 = 0.16000 and χ = (3.4820 − 3.4563) / 0.4 = 0.06425 electrons per eV. So U = 1/χ − 1/χ₀ = 15.56 − 6.25 = 9.31 eV, which the rounding of the printed numbers leaves uncertain by 0.09.

The energy falls by Nα + χα²/2, so the last cycles' energies give the same quantities by another road: χ₀ = (2 × (-305.4113349) − (-306.1084612) − (-304.7207276)) / 0.2² = 0.16298, and χ = (2 × (-305.4113334) − (-306.1064147) − (-304.7187945)) / 0.2² = 0.06356. From these U = 9.60 eV.

For Hund's J the two spins are counted apart. With the density held they are half the sum and half the difference of the charge and the moment.

| Run | Lowering of ↑ (eV) | Of ↓ (eV) | ↑ electrons | ↓ electrons |
| --- | --- | --- | --- | --- |
| bare | 0.4 | 0.4 | 3.0840 | 0.4280 |
| bare | -0.4 | -0.4 | 3.0105 | 0.3715 |
| bare | 0.4 | -0.4 | 3.0835 | 0.3715 |
| bare | -0.4 | 0.4 | 3.0105 | 0.4285 |
| screened | 0.4 | 0.4 | 3.0791 | 0.4159 |
| screened | -0.4 | -0.4 | 3.0498 | 0.3937 |
| screened | 0.4 | -0.4 | 3.1067 | 0.3680 |
| screened | -0.4 | 0.4 | 3.0225 | 0.4449 |

Half the sum of the two kinds of shift's slopes is the answer to ↑ alone, and half their difference that to ↓ alone. With a row for each spin that answers and a column for each that is shifted, χ₀ = [[0.0916, 0.0003], [-0.0003, 0.0709]] and χ = [[0.0709, -0.0343], [-0.0342, 0.0619]]. Then f = χ⁻¹ − χ₀⁻¹ = [[8.31, 10.70], [10.57, 7.93]] eV, and J = (f↑↓ + f↓↑ − f↑↑ − f↓↓) / 4 = 1.26 eV. With no numerical error f↑↓ and f↓↑ would be equal. That formula weighs the two spins equally. Under opposite shifts they really change by a = 0.1053 and b = -0.0961 per eV, and with those weights J = −((f↑↑ − f↓↑)a + (f↑↓ − f↓↓)b) / (2(a − b)) = 1.25 eV. The latter is the one quoted, and moving the printed numbers at random by their rounding moves it by 0.021 eV.

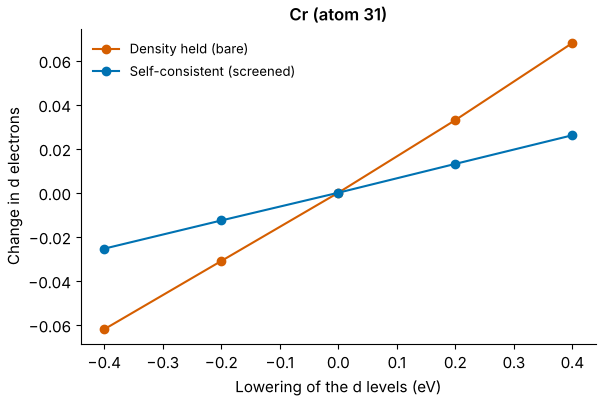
The electrons that one atom's shell gains as its levels are lowered, in the cell of 34 atoms. U is the inverse slope of the screened line less that of the bare one.

### Results of the linear response

Cr (atom 31) has U = 9.38 eV in the cell of 34 atoms, from the counts. Its errors are 0.04 eV from the printed digits, 0.13 eV from the difference between counts and energies, 0.09 eV from halving the shift (by the energies), or 0.16 eV in quadrature. Its J is 1.25 ± 0.02 eV, with 0.02 from the printed digits, 0.01 from the weighting of the spins.

## The U that is adopted

All of this crystal's polymorphs share one U for each element, so that their results can be compared. It was fixed on polymorph F1, and is rounded to 0.1 eV. Cr takes the U that matches HSE06's moment, since a d shell's sharing of electrons with its neighbours sets bond lengths and magnetic couplings.

| Element | U (eV) | Fixed by |
| --- | --- | --- |
| Cr | 2.3 | HSE06's moment |

## Wall times of this state's scan and responses

```
VASP, r²SCAN+U at U = 4 eV, begun from free atoms: 34 atoms, 2×2×2 k-mesh, 377 s with any restarts, on 16 CPU cores (AMD EPYC)
VASP, r²SCAN+U at U = 2 eV, begun from another U's orbitals: 34 atoms, 2×2×2 k-mesh, 195 s with any restarts, on 16 CPU cores (AMD EPYC)
VASP, r²SCAN+U at U = 0 eV, begun from another U's orbitals: 34 atoms, 2×2×2 k-mesh, 215 s with any restarts, on 16 CPU cores (AMD EPYC)
VASP, r²SCAN+U at U = 6 eV, begun from another U's orbitals: 34 atoms, 2×2×2 k-mesh, 222 s with any restarts, on 16 CPU cores (AMD EPYC)
VASP, r²SCAN+U at U = 8 eV, begun from another U's orbitals: 34 atoms, 2×2×2 k-mesh, 207 s with any restarts, on 16 CPU cores (AMD EPYC)
VASP, r²SCAN+U at U = 10 eV, begun from another U's orbitals: 34 atoms, 2×2×2 k-mesh, 200 s with any restarts, on 16 CPU cores (AMD EPYC)
VASP, r²SCAN's ground state, from free atoms: 34 atoms, 3×3×2 k-mesh, 255 s with any restarts, on 16 CPU cores (AMD EPYC)
VASP, r²SCAN, with the density held, after a shift of 0 eV on atom 31: 34 atoms, 3×3×2 k-mesh, 52 s with any restarts, on 16 CPU cores (AMD EPYC)
VASP, r²SCAN, with the density held, after a shift of 0.4 eV on atom 31: 34 atoms, 3×3×2 k-mesh, 66 s with any restarts, on 16 CPU cores (AMD EPYC)
VASP, r²SCAN, with the density held, after a shift of -0.4 eV on atom 31: 34 atoms, 3×3×2 k-mesh, 53 s with any restarts, on 16 CPU cores (AMD EPYC)
VASP, r²SCAN, self-consistent, after a shift of 0.4 eV on atom 31: 34 atoms, 3×3×2 k-mesh, 91 s with any restarts, on 16 CPU cores (AMD EPYC)
VASP, r²SCAN, self-consistent, after a shift of -0.4 eV on atom 31: 34 atoms, 3×3×2 k-mesh, 140 s with any restarts, on 16 CPU cores (AMD EPYC)
VASP, r²SCAN, with the density held, after a shift of 0.2 eV on atom 31: 34 atoms, 3×3×2 k-mesh, 36 s with any restarts, on 16 CPU cores (AMD EPYC)
VASP, r²SCAN, with the density held, after a shift of -0.2 eV on atom 31: 34 atoms, 3×3×2 k-mesh, 59 s with any restarts, on 16 CPU cores (AMD EPYC)
VASP, r²SCAN, self-consistent, after a shift of 0.2 eV on atom 31: 34 atoms, 3×3×2 k-mesh, 154 s with any restarts, on 16 CPU cores (AMD EPYC)
VASP, r²SCAN, self-consistent, after a shift of -0.2 eV on atom 31: 34 atoms, 3×3×2 k-mesh, 138 s with any restarts, on 16 CPU cores (AMD EPYC)
VASP, r²SCAN, with the density held, after opposite shifts of 0.4 eV on atom 31: 34 atoms, 3×3×2 k-mesh, 63 s with any restarts, on 16 CPU cores (AMD EPYC)
VASP, r²SCAN, with the density held, after opposite shifts of -0.4 eV on atom 31: 34 atoms, 3×3×2 k-mesh, 39 s with any restarts, on 16 CPU cores (AMD EPYC)
VASP, r²SCAN, self-consistent, after opposite shifts of 0.4 eV on atom 31: 34 atoms, 3×3×2 k-mesh, 165 s with any restarts, on 16 CPU cores (AMD EPYC)
VASP, r²SCAN, self-consistent, after opposite shifts of -0.4 eV on atom 31: 34 atoms, 3×3×2 k-mesh, 189 s with any restarts, on 16 CPU cores (AMD EPYC)
VASP, HSE06, begun from r²SCAN+U's orbitals: 34 atoms, 2×2×2 k-mesh, 1357 s with any restarts, on 60 CPU cores (Intel(R) Xeon(R) Processor)
```

## Limits

The open shells' moments start parallel. That need not be the lowest spin order, so gaps in another order or on another k-mesh will differ. There is no spin–orbit coupling, and the atoms are held where r²SCAN+rVV10 put them. The runs leave out rVV10. A U belongs to the projectors on which it acts, here those of VASP's Cr_sv_GW, and doesn't carry over to another code or another PAW file. Only the atoms named were shifted. Any other kind of site may answer differently, which the errors leave out. A matched U is a fit to HSE06, and the linear response's is a curvature of r²SCAN's energy, so the two need not agree, and neither's error covers their difference. The response is from one cell only, whose size is untested, for Cr (atom 31).
